# The orderings of La4Pr3Mo4O24 on framework F2

The nominal charges in La4Pr3Mo4O24 are La +3, Pr +4, Mo +6 and O -2. This lists ways in which its elements can be arranged on one framework, each relaxed, atoms and cell together. These energies come from a learned interatomic potential, not from DFT, and are for static structures at zero pressure.

Framework F2 was taken from state S2. In its cell of 35 atoms, Mo, La and Pr share sites, which gives 11550 arrangements. With the shared sites taken as alike it has space group P1, and 1 symmetry operations map the cell on itself. 767 distinct ones were relaxed. A lattice cluster expansion proposed most of them, by importance sampling, but every energy is the potential's own. In 381 the atoms left the framework as they relaxed.

The mean cell, in Å and degrees: a 5.512, b 8.822, c 10.603, α 75.7, β 74.9, γ 89.8
Its other atoms, in fractional coordinates:
O 0.602 0.559 0.903
O 0.895 0.571 0.279
O 0.621 0.316 0.183
O 0.252 0.950 0.722
O 0.344 0.757 0.164
O 0.011 0.141 0.878
O 0.768 0.873 0.768
O 0.446 0.821 0.404
O 0.954 0.834 0.386
O 0.083 0.416 0.956
O 0.557 0.263 0.944
O 0.258 0.642 0.680
O 0.525 0.030 0.154
O 0.766 0.639 0.649
O 0.631 0.155 0.741
O 0.011 0.051 0.132
O 0.044 0.287 0.265
O 0.161 0.335 0.629
O 0.396 0.506 0.358
O 0.566 0.760 0.059
O 0.934 0.051 0.517
O 0.071 0.731 0.990
O 0.477 0.137 0.445
O 0.722 0.406 0.538
The shared sites:
1 0.122 0.617 0.484
2 0.477 0.425 0.753
3 0.282 0.511 0.120
4 0.595 0.883 0.592
5 0.360 0.983 0.942
6 0.213 0.046 0.315
7 0.822 0.228 0.041
8 0.685 0.343 0.384
9 0.998 0.125 0.683
10 0.941 0.678 0.846
11 0.746 0.794 0.225

Each line gives the elements on the shared sites in that order, the space group before relaxing if it isn't P1, the number of arrangements that symmetry makes the same as this one, the relaxed volume in Å³/atom, and the energy in meV per atom above the lowest state of La4Pr3Mo4O24 that the search found. These are the 100 lowest of the 767, in no order.

La Pr Pr La La La Mo Mo Mo Mo Pr, ×1, 13.26, +10.9
Pr Pr Pr La La La Mo Mo Mo Mo La, ×1, 13.28, +22.4
Pr La Pr La La Mo Mo La Mo Mo Pr, ×1, 13.34, +21.3
Mo La La La Pr Pr Mo Mo Mo Pr La, ×1, 13.60, +28.1
La Pr La La Pr La Mo Mo Mo Mo Pr, ×1, 13.27, +12.2
Pr Pr La La Pr La Mo Mo Mo Mo La, ×1, 13.24, +22.0
Pr La La La Pr Mo Mo La Mo Mo Pr, ×1, 13.56, +29.0
Pr Mo Pr Mo La La Pr La Mo Mo La, ×1, 14.02, +26.3, left the framework
Pr La Pr Pr La Mo Mo La Mo Mo La, ×1, 13.40, +16.8
La Pr Pr Pr La La Mo Mo Mo Mo La, ×1, 13.24, +19.1
La Pr La La Pr Pr Mo Mo Mo Mo La, ×1, 13.19, +11.4
Mo La La La Pr La Mo Mo Mo Pr Pr, ×1, 13.58, +29.8
Pr La La Pr Pr Mo Mo La Mo Mo La, ×1, 13.42, +18.9
Pr Pr La Mo La Mo Mo La La Mo Pr, ×1, 13.65, +24.5
La Pr La Pr Pr La Mo Mo Mo Mo La, ×1, 13.23, +20.2
Mo La Pr La La La Mo Mo Mo Pr Pr, ×1, 13.59, +29.2
Pr La Pr Mo La La Mo Mo Pr Mo La, ×1, 13.32, +28.9
Mo Mo La La La Pr Mo Pr Pr La Mo, ×1, 13.78, +26.3, left the framework
La La Pr La Pr Mo Mo Pr Mo Mo La, ×1, 13.58, +24.0
La Pr La Pr La La Pr Mo Mo Mo Mo, ×1, 13.20, +32.7
La La La Mo Pr La Mo Mo Pr Mo Pr, ×1, 13.42, +26.7
Pr La La La La Mo Mo Pr Mo Mo Pr, ×1, 13.56, +16.4
La Pr La La La Pr Pr Mo Mo Mo Mo, ×1, 13.42, +29.3
La Mo La Pr La Pr Mo Mo La Mo Pr, ×1, 13.70, +27.2
La Pr Pr Mo La Mo Mo Pr La Mo La, ×1, 13.65, +28.0
La La La Pr La Mo Mo Pr Mo Mo Pr, ×1, 13.58, +17.0
Pr La La Pr La Mo Mo Pr Mo Mo La, ×1, 13.57, +13.4
La Mo La Mo La Pr Pr Pr Mo Mo La, ×1, 14.04, +10.5, left the framework
La Mo Pr Mo La Pr La Pr Mo Mo La, ×1, 14.03, +11.7, left the framework
La La La Pr La Pr Pr Mo Mo Mo Mo, ×1, 13.35, +30.0
La Pr La Pr La Mo Mo Pr Mo Mo La, ×1, 13.55, +18.7
La Mo La Pr La Mo Mo Mo La Pr Pr, ×1, 13.73, +32.5, left the framework
Pr La Mo Mo La La Pr La Mo Mo Pr, ×1, 13.12, +18.7, left the framework
Pr Pr La La La Mo Mo Pr Mo Mo La, ×1, 13.54, +18.3
La Pr La La La Mo Mo Pr Mo Mo Pr, ×1, 13.55, +22.2
Pr La La La Pr Pr Mo Mo Mo Mo La, ×1, 13.22, +11.1
Pr La Pr Pr La La Mo Mo Mo Mo La, ×1, 13.26, +18.1
La La Pr Pr La La Mo Mo Mo Mo Pr, ×1, 13.26, +7.9
La La La La Pr Pr Mo Mo Mo Mo Pr, ×1, 13.26, +7.1
La Mo Pr La La Mo Mo Mo Pr Pr La, ×1, 13.63, +32.6, left the framework
La Mo Pr La La Pr Pr Mo Mo Mo La, ×1, 13.97, +23.5, left the framework
Pr Pr La Pr Mo Mo Mo La La Mo La, ×1, 13.79, +31.1
Pr La La Pr Pr La Mo Mo Mo Mo La, ×1, 13.23, +18.2
Pr La Pr La La Pr Mo Mo Mo Mo La, ×1, 13.21, +12.1
La La Pr La La Pr Mo Mo Mo Mo Pr, ×1, 13.25, +5.8
La La La Pr Pr La Mo Mo Mo Mo Pr, ×1, 13.27, +9.5
La La La Pr Pr Pr Mo Mo Mo Mo La, ×1, 13.20, +10.6
Pr La Pr La La La Mo Mo Mo Mo Pr, ×1, 13.26, +8.4
Pr Pr Pr La La Mo Mo La Mo Mo La, ×1, 13.33, +21.6
Pr La La Mo La Mo Mo Pr Pr Mo La, ×1, 13.60, +19.5
La Mo Pr La Pr Mo Mo Mo Pr La La, ×1, 13.65, +32.3, left the framework
La La Pr Pr La Pr Mo Mo Mo Mo La, ×1, 13.20, +11.1
Pr La La La Pr La Mo Mo Mo Mo Pr, ×1, 13.28, +10.2
Pr Pr La La Pr Mo Mo La Mo Mo La, ×1, 13.31, +24.0
Pr La La Mo La La Mo Mo Pr Mo Pr, ×1, 13.31, +25.3
La Mo La Pr Pr Pr Mo Mo Mo La La, ×1, 13.32, +33.3
Pr Pr La Mo La Mo Mo La Pr Mo La, ×1, 13.64, +18.7
Mo Mo Pr Mo La La La Pr Mo La Pr, ×1, 14.42, +32.9, left the framework
La Pr La La La Mo Pr Mo Mo Mo Pr, ×1, 13.74, +33.7
La La Pr La La Mo Mo Pr Mo Mo Pr, ×1, 13.57, +21.2
Pr La Pr La La Mo Mo Pr Mo Mo La, ×1, 13.56, +18.1
La Mo La La Pr Pr Mo Mo La Mo Pr, ×1, 13.66, +23.1
Pr Pr La Mo La Mo Mo Pr La Mo La, ×1, 13.62, +21.0
La La La Pr Pr Mo Mo Pr Mo Mo La, ×1, 13.58, +19.2
La Pr La Mo La Mo Mo Pr La Mo Pr, ×1, 13.64, +27.7
Mo Mo Pr La Pr La Mo La La Pr Mo, ×1, 13.45, +28.1, left the framework
La La Pr Pr La Mo Mo Pr Mo Mo La, ×1, 13.57, +18.5
La La La Mo La Pr Mo Mo Pr Mo Pr, ×1, 13.34, +24.0
Pr Mo Pr La La Pr Mo Mo Mo La La, ×1, 13.27, +30.5
Pr La La Mo La Pr Mo Mo Pr Mo La, ×1, 13.31, +28.5
Pr Pr La La La La Mo Mo Mo Mo Pr, ×1, 13.27, +8.4
La Pr La Pr La Pr Mo Mo Mo Mo La, ×1, 13.16, +8.8
Pr La Pr La Pr Mo Mo La Mo Mo La, ×1, 13.40, +24.5
Pr La La Pr La Mo Mo La Mo Mo Pr, ×1, 13.33, +16.4
La Pr La Pr La La Mo Mo Mo Mo Pr, ×1, 13.26, +7.9
Pr Pr La Pr La La Mo Mo Mo Mo La, ×1, 13.22, +19.7
Mo Pr Mo Mo Pr La Mo La La La Pr, ×1, 13.70, +32.3, left the framework
La Pr La La La Pr Mo Mo Mo Mo Pr, ×1, 13.25, +5.3
Pr Pr La La La Pr Mo Mo Mo Mo La, ×1, 13.17, +9.4
La Mo La Mo Pr Mo Mo Pr La La Pr, ×1, 13.65, +27.2, left the framework
La La Pr La Pr Pr Mo Mo Mo Mo La, ×1, 13.21, +14.3
Pr La Mo La Mo Pr Mo La La Mo Pr, ×1, 13.58, +17.4, left the framework
Pr La La Pr La La Mo Mo Mo Mo Pr, ×1, 13.27, +5.4
La Mo La La La Pr Pr Mo Mo Mo Pr, ×1, 13.93, +31.5
La La Pr Pr Pr La Mo Mo Mo Mo La, ×1, 13.21, +18.3
Pr La La La La Pr Mo Mo Mo Mo Pr, ×1, 13.27, +3.4
La Mo La Mo La Mo Pr La Mo Pr Pr, ×1, 14.14, +10.5, left the framework
La Mo La Pr Pr Mo Mo Mo Pr La La, ×1, 13.70, +33.5, left the framework
Pr Pr La La La Mo Mo La Mo Mo Pr, ×1, 13.32, +20.7
La La Pr Mo La Mo Mo Pr Pr Mo La, ×1, 13.59, +27.4
Pr La Pr La Pr La Mo Mo Mo Mo La, ×1, 13.27, +20.7
Pr La La Pr La Pr Mo Mo Mo Mo La, ×1, 13.18, +7.9
La La La Pr La Pr Mo Mo Mo Mo Pr, ×1, 13.26, +2.5
La La Pr La Pr La Mo Mo Mo Mo Pr, ×1, 13.25, +11.7
La La La Pr La Mo Pr Mo Mo Mo Pr, ×1, 13.77, +32.4
Mo La Mo Pr La La Mo La Pr Pr Mo, ×1, 13.50, +28.2, left the framework
Pr La La La Pr La Pr Mo Mo Mo Mo, ×1, 13.23, +33.7
La Pr Pr La La Mo La Mo Mo Mo Pr, ×1, 13.87, +31.9, left the framework
La Pr Pr La La Mo Mo Pr Mo Mo La, ×1, 13.54, +23.2
Pr La La La La Mo Pr Mo Mo Mo Pr, ×1, 13.79, +32.0

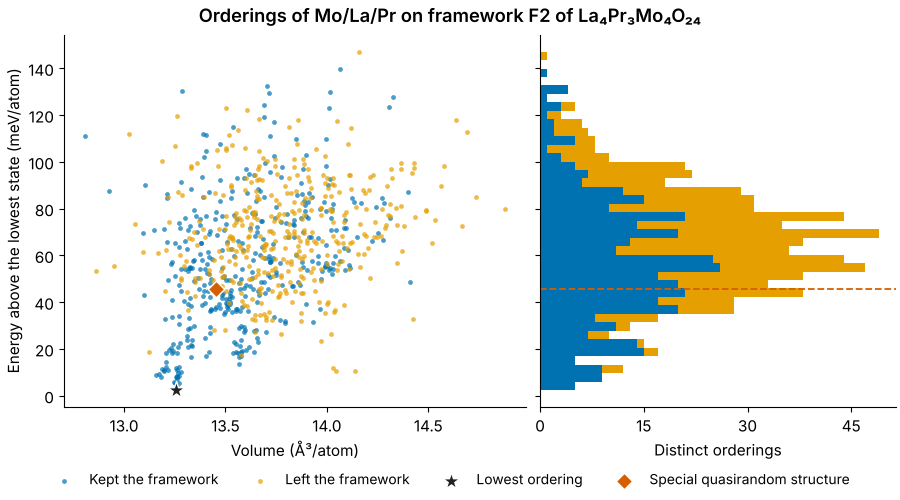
A sample of 767 orderings of Mo/La/Pr in the 35-atom cell of framework F2, weighted towards low energies, lies from +2.5 to +147.2 meV/atom once relaxed. The special quasirandom structure lies at +45.5. In 381 the atoms left the framework.
